# Local structure and the atoms' vibrations: Fe5Ni4O2F14, polymorph F1

The nominal charges in Fe5Ni4O2F14 are Fe +2, Ni +2, O -2 and F -1.

The phonons here are calculated in the learned interatomic potential that was used for the structure search.

Total scattering and X-ray absorption fine structure see distances between atoms, blurred by vibration. Neighbours tend to move together, so the blur is less than their separate motions would give. For two atoms joined by the unit vector d, the mean square relative displacement is σ² = d·U₁·d + d·U₂·d − 2⟨(d·u₁)(d·u₂)⟩, where U is an atom's own mean square displacement and the last term is summed over all the phonons with their phases.

Polymorph F1 is an ensemble of orderings. This covers ordering F1-420 (P1, 50 atoms) and ordering F1-718 (P1, 50 atoms), which stand for 56% and 44% of its weight at 300 K, each for itself and for any uncalculated orderings that are assigned to it.

## Ordering F1-420

The phonons are the learned potential's, from a supercell of 3550 atoms and a mesh of 10×10×2 wave vectors. Distances are those of its static structure, with no thermal expansion.

### Near contacts

Each row is a set of contacts that symmetry makes equal, in the first shell of its two elements. Two elements are listed if their shortest distance is within 1.25 times the larger of their nearest-neighbour distances. A shell ends at the widest gap in their distances that begins within 1.35 times the shortest. σ² is in Å². The last column is the share of the two atoms' separate motion at 300 K that their moving together removes.

| Pair | Length (Å) | In the primitive cell | σ² at 20 K | σ² at 100 K | σ² at 200 K | σ² at 300 K | σ² at 450 K | σ² at 600 K | Correlation |
| --- | --- | --- | --- | --- | --- | --- | --- | --- | --- |
| Fe–O | 1.987 | 1 | 0.0029 | 0.0030 | 0.0033 | 0.0039 | 0.0051 | 0.0064 | 70% |
| Fe–O | 1.999 | 1 | 0.0029 | 0.0030 | 0.0035 | 0.0043 | 0.0056 | 0.0071 | 63% |
| Fe–O | 2.035 | 1 | 0.0034 | 0.0037 | 0.0046 | 0.0059 | 0.0080 | 0.0103 | 51% |
| Fe–O | 2.069 | 1 | 0.0032 | 0.0034 | 0.0039 | 0.0048 | 0.0064 | 0.0081 | 61% |
| Fe–O | 2.070 | 1 | 0.0031 | 0.0033 | 0.0039 | 0.0048 | 0.0064 | 0.0081 | 59% |
| Fe–O | 2.091 | 1 | 0.0040 | 0.0045 | 0.0060 | 0.0080 | 0.0111 | 0.0144 | 39% |
| Fe–O | 2.164 | 1 | 0.0038 | 0.0042 | 0.0054 | 0.0070 | 0.0097 | 0.0126 | 43% |
| Fe–O | 2.169 | 1 | 0.0041 | 0.0047 | 0.0064 | 0.0084 | 0.0118 | 0.0153 | 35% |
| Fe–O | 2.230 | 1 | 0.0046 | 0.0055 | 0.0077 | 0.0103 | 0.0147 | 0.0191 | 26% |
| Ni–O | 1.996 | 1 | 0.0030 | 0.0031 | 0.0034 | 0.0040 | 0.0053 | 0.0066 | 65% |
| Ni–O | 2.001 | 1 | 0.0031 | 0.0032 | 0.0035 | 0.0042 | 0.0055 | 0.0069 | 65% |
| Ni–O | 2.009 | 1 | 0.0032 | 0.0033 | 0.0037 | 0.0044 | 0.0058 | 0.0074 | 63% |
| Ni–O | 2.031 | 1 | 0.0033 | 0.0034 | 0.0038 | 0.0047 | 0.0062 | 0.0078 | 63% |
| Ni–O | 2.037 | 1 | 0.0033 | 0.0034 | 0.0039 | 0.0048 | 0.0063 | 0.0080 | 60% |
| Ni–O | 2.039 | 1 | 0.0032 | 0.0033 | 0.0038 | 0.0047 | 0.0062 | 0.0079 | 59% |
| Ni–O | 2.047 | 1 | 0.0034 | 0.0035 | 0.0041 | 0.0050 | 0.0067 | 0.0085 | 59% |
| Ni–O | 2.056 | 1 | 0.0034 | 0.0035 | 0.0041 | 0.0051 | 0.0068 | 0.0087 | 56% |
| Ni–O | 2.065 | 1 | 0.0034 | 0.0036 | 0.0042 | 0.0053 | 0.0071 | 0.0091 | 53% |
| Ni–O | 2.072 | 1 | 0.0034 | 0.0037 | 0.0044 | 0.0056 | 0.0076 | 0.0097 | 52% |
| Ni–O | 2.105 | 1 | 0.0037 | 0.0040 | 0.0051 | 0.0066 | 0.0090 | 0.0116 | 43% |
| Fe–F | 1.986 | 1 | 0.0029 | 0.0029 | 0.0033 | 0.0040 | 0.0052 | 0.0066 | 64% |
| Fe–F | 1.995 | 1 | 0.0029 | 0.0030 | 0.0035 | 0.0042 | 0.0056 | 0.0072 | 67% |
| Fe–F | 1.997 | 1 | 0.0030 | 0.0031 | 0.0036 | 0.0044 | 0.0059 | 0.0075 | 67% |
| Fe–F | 2.000 | 1 | 0.0030 | 0.0031 | 0.0036 | 0.0044 | 0.0058 | 0.0074 | 66% |
| Fe–F | 2.002 | 1 | 0.0030 | 0.0031 | 0.0036 | 0.0044 | 0.0060 | 0.0076 | 66% |
| Fe–F | 2.005 | 1 | 0.0030 | 0.0031 | 0.0036 | 0.0044 | 0.0059 | 0.0075 | 65% |
| Fe–F | 2.007 | 1 | 0.0030 | 0.0031 | 0.0036 | 0.0044 | 0.0059 | 0.0075 | 65% |
| Fe–F | 2.007 | 1 | 0.0030 | 0.0031 | 0.0036 | 0.0045 | 0.0060 | 0.0076 | 65% |
| Fe–F | 2.010 | 1 | 0.0030 | 0.0031 | 0.0036 | 0.0045 | 0.0060 | 0.0076 | 65% |
| Fe–F | 2.015 | 1 | 0.0031 | 0.0032 | 0.0038 | 0.0047 | 0.0063 | 0.0080 | 64% |
| Fe–F | 2.017 | 1 | 0.0031 | 0.0033 | 0.0039 | 0.0048 | 0.0065 | 0.0083 | 64% |
| Fe–F | 2.021 | 1 | 0.0032 | 0.0033 | 0.0039 | 0.0048 | 0.0065 | 0.0083 | 63% |
| Fe–F | 2.025 | 1 | 0.0033 | 0.0035 | 0.0042 | 0.0053 | 0.0071 | 0.0092 | 64% |
| Fe–F | 2.025 | 1 | 0.0032 | 0.0033 | 0.0039 | 0.0049 | 0.0066 | 0.0084 | 63% |
| Fe–F | 2.030 | 1 | 0.0032 | 0.0033 | 0.0040 | 0.0050 | 0.0068 | 0.0087 | 62% |
| Fe–F | 2.041 | 1 | 0.0034 | 0.0036 | 0.0044 | 0.0056 | 0.0077 | 0.0099 | 63% |
| Fe–F | 2.045 | 1 | 0.0032 | 0.0033 | 0.0040 | 0.0050 | 0.0068 | 0.0087 | 62% |
| Fe–F | 2.064 | 1 | 0.0033 | 0.0034 | 0.0041 | 0.0051 | 0.0069 | 0.0088 | 64% |
| Fe–F | 2.071 | 1 | 0.0033 | 0.0034 | 0.0042 | 0.0052 | 0.0071 | 0.0091 | 63% |
| Fe–F | 2.071 | 1 | 0.0035 | 0.0037 | 0.0046 | 0.0059 | 0.0081 | 0.0104 | 58% |
| Fe–F | 2.072 | 1 | 0.0034 | 0.0035 | 0.0042 | 0.0053 | 0.0072 | 0.0092 | 62% |
| Fe–F | 2.075 | 1 | 0.0034 | 0.0035 | 0.0042 | 0.0053 | 0.0072 | 0.0092 | 63% |
| Fe–F | 2.075 | 1 | 0.0034 | 0.0035 | 0.0042 | 0.0053 | 0.0073 | 0.0093 | 62% |
| Fe–F | 2.075 | 1 | 0.0034 | 0.0035 | 0.0042 | 0.0053 | 0.0072 | 0.0093 | 62% |
| Fe–F | 2.076 | 1 | 0.0034 | 0.0035 | 0.0042 | 0.0052 | 0.0071 | 0.0091 | 63% |
| Fe–F | 2.078 | 1 | 0.0034 | 0.0036 | 0.0043 | 0.0054 | 0.0074 | 0.0095 | 62% |
| Fe–F | 2.079 | 1 | 0.0034 | 0.0035 | 0.0042 | 0.0053 | 0.0072 | 0.0093 | 61% |
| Fe–F | 2.079 | 1 | 0.0034 | 0.0035 | 0.0042 | 0.0053 | 0.0072 | 0.0093 | 61% |
| Fe–F | 2.080 | 1 | 0.0034 | 0.0035 | 0.0042 | 0.0053 | 0.0072 | 0.0092 | 60% |
| Fe–F | 2.080 | 1 | 0.0034 | 0.0035 | 0.0042 | 0.0053 | 0.0072 | 0.0093 | 62% |
| Fe–F | 2.081 | 1 | 0.0034 | 0.0035 | 0.0042 | 0.0053 | 0.0072 | 0.0093 | 62% |
| Fe–F | 2.082 | 1 | 0.0034 | 0.0035 | 0.0043 | 0.0054 | 0.0073 | 0.0094 | 62% |
| Fe–F | 2.082 | 1 | 0.0034 | 0.0035 | 0.0042 | 0.0053 | 0.0073 | 0.0093 | 60% |
| Fe–F | 2.088 | 1 | 0.0035 | 0.0036 | 0.0043 | 0.0055 | 0.0074 | 0.0096 | 60% |
| Fe–F | 2.089 | 1 | 0.0036 | 0.0038 | 0.0046 | 0.0059 | 0.0082 | 0.0105 | 60% |
| Fe–F | 2.089 | 1 | 0.0036 | 0.0037 | 0.0045 | 0.0058 | 0.0079 | 0.0102 | 60% |
| Fe–F | 2.089 | 1 | 0.0035 | 0.0036 | 0.0044 | 0.0055 | 0.0075 | 0.0097 | 60% |
| Fe–F | 2.091 | 1 | 0.0035 | 0.0036 | 0.0044 | 0.0055 | 0.0075 | 0.0097 | 60% |
| Fe–F | 2.093 | 1 | 0.0035 | 0.0036 | 0.0044 | 0.0055 | 0.0076 | 0.0097 | 59% |
| Fe–F | 2.093 | 1 | 0.0035 | 0.0036 | 0.0044 | 0.0056 | 0.0076 | 0.0098 | 59% |
| Fe–F | 2.095 | 1 | 0.0035 | 0.0037 | 0.0044 | 0.0056 | 0.0077 | 0.0099 | 59% |
| Fe–F | 2.096 | 1 | 0.0035 | 0.0037 | 0.0045 | 0.0057 | 0.0078 | 0.0101 | 59% |
| Fe–F | 2.100 | 1 | 0.0036 | 0.0037 | 0.0045 | 0.0058 | 0.0079 | 0.0102 | 59% |
| Fe–F | 2.102 | 1 | 0.0036 | 0.0037 | 0.0046 | 0.0058 | 0.0080 | 0.0103 | 59% |
| Fe–F | 2.125 | 1 | 0.0039 | 0.0041 | 0.0052 | 0.0068 | 0.0095 | 0.0123 | 58% |
| Fe–F | 2.128 | 1 | 0.0039 | 0.0041 | 0.0052 | 0.0067 | 0.0094 | 0.0121 | 54% |
| Fe–F | 2.183 | 1 | 0.0039 | 0.0043 | 0.0057 | 0.0076 | 0.0106 | 0.0138 | 42% |
| Fe–F | 2.209 | 1 | 0.0047 | 0.0050 | 0.0068 | 0.0091 | 0.0129 | 0.0168 | 44% |
| Fe–F | 2.212 | 1 | 0.0046 | 0.0050 | 0.0067 | 0.0090 | 0.0127 | 0.0166 | 45% |
| Fe–F | 2.223 | 1 | 0.0042 | 0.0047 | 0.0064 | 0.0086 | 0.0122 | 0.0159 | 37% |
| Fe–F | 2.281 | 1 | 0.0044 | 0.0051 | 0.0072 | 0.0097 | 0.0138 | 0.0181 | 31% |
| Ni–F | 1.984 | 1 | 0.0030 | 0.0031 | 0.0036 | 0.0044 | 0.0058 | 0.0074 | 66% |
| Ni–F | 1.990 | 1 | 0.0030 | 0.0031 | 0.0035 | 0.0043 | 0.0058 | 0.0073 | 60% |
| Ni–F | 1.992 | 1 | 0.0031 | 0.0031 | 0.0036 | 0.0045 | 0.0060 | 0.0076 | 66% |
| Ni–F | 2.001 | 1 | 0.0032 | 0.0032 | 0.0038 | 0.0047 | 0.0063 | 0.0080 | 64% |
| Ni–F | 2.002 | 1 | 0.0031 | 0.0032 | 0.0038 | 0.0046 | 0.0063 | 0.0080 | 63% |
| Ni–F | 2.002 | 1 | 0.0031 | 0.0032 | 0.0038 | 0.0047 | 0.0063 | 0.0080 | 64% |
| Ni–F | 2.003 | 1 | 0.0032 | 0.0033 | 0.0038 | 0.0048 | 0.0065 | 0.0083 | 63% |
| Ni–F | 2.003 | 1 | 0.0031 | 0.0032 | 0.0037 | 0.0046 | 0.0062 | 0.0079 | 63% |
| Ni–F | 2.004 | 1 | 0.0031 | 0.0032 | 0.0037 | 0.0046 | 0.0062 | 0.0079 | 63% |
| Ni–F | 2.004 | 1 | 0.0031 | 0.0032 | 0.0037 | 0.0046 | 0.0062 | 0.0080 | 63% |
| Ni–F | 2.004 | 1 | 0.0031 | 0.0032 | 0.0037 | 0.0046 | 0.0062 | 0.0079 | 63% |
| Ni–F | 2.004 | 1 | 0.0031 | 0.0032 | 0.0038 | 0.0047 | 0.0063 | 0.0081 | 63% |
| Ni–F | 2.005 | 1 | 0.0031 | 0.0032 | 0.0038 | 0.0046 | 0.0063 | 0.0080 | 63% |
| Ni–F | 2.005 | 1 | 0.0031 | 0.0032 | 0.0038 | 0.0046 | 0.0063 | 0.0080 | 64% |
| Ni–F | 2.005 | 1 | 0.0031 | 0.0032 | 0.0038 | 0.0046 | 0.0062 | 0.0080 | 64% |
| Ni–F | 2.006 | 1 | 0.0032 | 0.0033 | 0.0038 | 0.0047 | 0.0064 | 0.0082 | 63% |
| Ni–F | 2.007 | 1 | 0.0032 | 0.0033 | 0.0038 | 0.0048 | 0.0064 | 0.0082 | 63% |
| Ni–F | 2.007 | 1 | 0.0032 | 0.0033 | 0.0038 | 0.0047 | 0.0064 | 0.0082 | 63% |
| Ni–F | 2.007 | 1 | 0.0032 | 0.0033 | 0.0038 | 0.0048 | 0.0064 | 0.0082 | 64% |
| Ni–F | 2.009 | 1 | 0.0032 | 0.0033 | 0.0039 | 0.0048 | 0.0065 | 0.0084 | 63% |
| Ni–F | 2.010 | 1 | 0.0032 | 0.0032 | 0.0038 | 0.0047 | 0.0063 | 0.0080 | 57% |
| Ni–F | 2.012 | 1 | 0.0032 | 0.0032 | 0.0038 | 0.0047 | 0.0063 | 0.0080 | 57% |
| Ni–F | 2.014 | 1 | 0.0032 | 0.0033 | 0.0039 | 0.0049 | 0.0066 | 0.0084 | 62% |
| Ni–F | 2.014 | 1 | 0.0031 | 0.0033 | 0.0039 | 0.0048 | 0.0065 | 0.0083 | 61% |
| Ni–F | 2.017 | 1 | 0.0032 | 0.0033 | 0.0039 | 0.0049 | 0.0066 | 0.0085 | 61% |
| Ni–F | 2.017 | 1 | 0.0032 | 0.0033 | 0.0039 | 0.0049 | 0.0066 | 0.0085 | 61% |
| Ni–F | 2.017 | 1 | 0.0032 | 0.0033 | 0.0040 | 0.0050 | 0.0067 | 0.0086 | 62% |
| Ni–F | 2.019 | 1 | 0.0032 | 0.0033 | 0.0039 | 0.0049 | 0.0067 | 0.0086 | 60% |
| Ni–F | 2.031 | 1 | 0.0035 | 0.0036 | 0.0045 | 0.0057 | 0.0078 | 0.0100 | 57% |
| Ni–F | 2.031 | 1 | 0.0033 | 0.0035 | 0.0042 | 0.0054 | 0.0073 | 0.0094 | 58% |
| Ni–F | 2.071 | 1 | 0.0039 | 0.0040 | 0.0050 | 0.0065 | 0.0090 | 0.0116 | 54% |
| Ni–F | 2.083 | 1 | 0.0039 | 0.0041 | 0.0052 | 0.0067 | 0.0093 | 0.0121 | 51% |
| Ni–F | 2.093 | 1 | 0.0042 | 0.0044 | 0.0057 | 0.0075 | 0.0105 | 0.0136 | 50% |
| Ni–F | 2.094 | 1 | 0.0042 | 0.0044 | 0.0057 | 0.0074 | 0.0104 | 0.0135 | 49% |
| Ni–F | 2.096 | 1 | 0.0041 | 0.0044 | 0.0056 | 0.0073 | 0.0102 | 0.0133 | 49% |
| Ni–F | 2.111 | 1 | 0.0043 | 0.0046 | 0.0060 | 0.0079 | 0.0112 | 0.0145 | 46% |
| Ni–F | 2.134 | 1 | 0.0040 | 0.0045 | 0.0060 | 0.0080 | 0.0112 | 0.0146 | 38% |

Where a shell is narrow, a measurement sees its thermal σ² and the static variance of its lengths added together. By kind, and split at any gap of over 0.2 Å, these are:

| Pair | Contacts in the primitive cell | Mean length (Å) | Static variance (Å²) | Thermal σ² at 20 K (Å²) | At 300 K | Range of lengths (Å) | Range of σ² at 300 K |
| --- | --- | --- | --- | --- | --- | --- | --- |
| Fe–O | 9 | 2.090 | 0.0060 | 0.0036 | 0.0064 | 1.987 to 2.230 | 0.0039 to 0.0103 |
| Ni–O | 11 | 2.042 | 0.0010 | 0.0033 | 0.0049 | 1.996 to 2.105 | 0.0040 to 0.0066 |
| Fe–F | 51 | 2.075 | 0.0037 | 0.0034 | 0.0056 | 1.986 to 2.281 | 0.0040 to 0.0097 |
| Ni–F | 37 | 2.025 | 0.0014 | 0.0033 | 0.0052 | 1.984 to 2.134 | 0.0043 to 0.0080 |

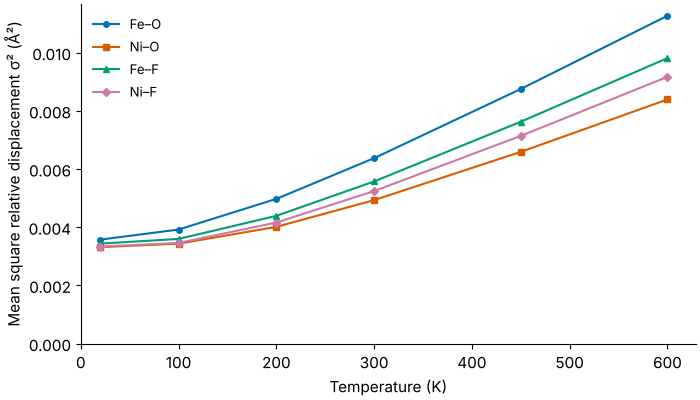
The mean σ² of each kind of near contact in ordering F1-420. A stiff bond has a small value that rises slowly.

### Pair distribution

Every pair within 13.5 Å adds a Gaussian of variance σ² at its distance. With ρᵢⱼ(r) the pairs of two elements per Å and per atom, each counted from both of its atoms, ρ the atoms per Å³ and w an element's weight, G(r) = Σ wᵢ·wⱼ·ρᵢⱼ(r)/(⟨w⟩²·r) − 4πr·ρ. Here ρ = 1/11.378. For X-rays w is taken as the atomic number, and for neutrons it is the natural element's scattering length in pymatgen's table. At 300 K, in 1/Å²:

| r (Å) | X-rays | neutrons |
| --- | --- | --- |
| 1.20 | −1.33 | −1.33 |
| 1.30 | −1.44 | −1.44 |
| 1.40 | −1.55 | −1.55 |
| 1.50 | −1.66 | −1.66 |
| 1.60 | −1.77 | −1.77 |
| 1.70 | −1.88 | −1.88 |
| 1.80 | −1.91 | −1.91 |
| 1.90 | 0.15 | 0.33 |
| 2.00 | 6.83 | 7.58 |
| 2.10 | 4.86 | 5.45 |
| 2.20 | −0.36 | −0.19 |
| 2.30 | −2.09 | −2.05 |
| 2.40 | −2.56 | −2.55 |
| 2.50 | −2.65 | −2.59 |
| 2.60 | −2.21 | −1.93 |
| 2.70 | −0.84 | −0.27 |
| 2.80 | 0.24 | 0.99 |
| 2.90 | −0.70 | 0.48 |
| 3.00 | 0.54 | 0.95 |
| 3.10 | 3.35 | 2.18 |
| 3.20 | 0.41 | −0.13 |
| 3.30 | −2.28 | −2.19 |
| 3.40 | −2.71 | −2.58 |
| 3.50 | −1.15 | −1.22 |
| 3.60 | 4.14 | 2.86 |
| 3.70 | 7.73 | 5.41 |
| 3.80 | 2.51 | 1.55 |
| 3.90 | −1.45 | −1.30 |
| 4.00 | −1.69 | −1.35 |
| 4.10 | −1.53 | −1.43 |
| 4.20 | −1.99 | −1.97 |
| 4.30 | −2.17 | −1.99 |
| 4.40 | −1.32 | −1.08 |
| 4.50 | −0.35 | −0.17 |
| 4.60 | 0.14 | 0.45 |
| 4.70 | 1.25 | 1.84 |
| 4.80 | 2.57 | 3.16 |
| 4.90 | 2.50 | 2.81 |
| 5.00 | 0.67 | 1.06 |
| 5.10 | −0.63 | −0.03 |
| 5.20 | −1.06 | −0.54 |
| 5.30 | −1.91 | −1.55 |
| 5.40 | −2.01 | −2.00 |
| 5.50 | −1.16 | −1.28 |
| 5.60 | 0.20 | −0.07 |
| 5.70 | 2.42 | 1.21 |
| 5.80 | 3.36 | 1.69 |
| 5.90 | 1.16 | 0.32 |
| 6.00 | −0.84 | −0.82 |
| 6.10 | −0.49 | −0.30 |
| 6.20 | 0.22 | 0.16 |
| 6.30 | −1.42 | −1.30 |
| 6.40 | −2.72 | −2.39 |
| 6.50 | −1.63 | −1.40 |
| 6.60 | 0.02 | 0.03 |
| 6.70 | 0.78 | 0.70 |
| 6.80 | −0.01 | 0.19 |
| 6.90 | −1.40 | −0.80 |
| 7.00 | −1.84 | −0.96 |
| 7.10 | −1.28 | −0.27 |
| 7.20 | 0.05 | 0.86 |
| 7.30 | 2.65 | 2.56 |
| 7.40 | 4.20 | 3.40 |
| 7.50 | 2.27 | 1.91 |
| 7.60 | 0.11 | 0.17 |
| 7.70 | −0.34 | −0.33 |
| 7.80 | 0.71 | 0.30 |
| 7.90 | 1.94 | 0.89 |
| 8.00 | 0.27 | −0.38 |

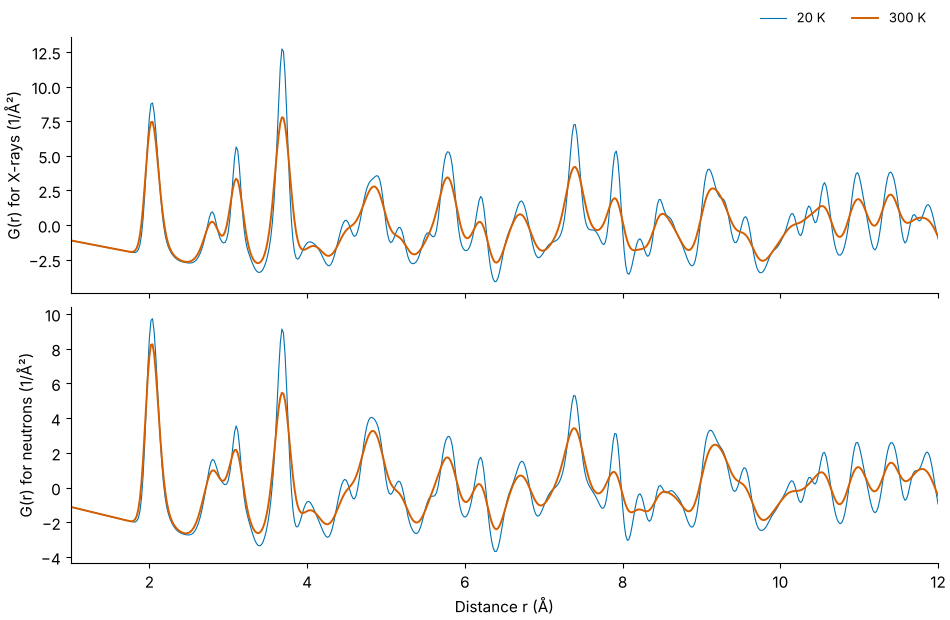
The reduced pair distribution function of ordering F1-420 at 20 and 300 K, weighted for X-rays and for neutrons. The peaks' widths come from harmonic vibration alone, with no instrument's blur.

### Kinetic energies and isotopes

An atom's kinetic energy K is half of its share of every mode's energy, and its mean force constant is its mass times its mean square angular frequency. K exceeds the classical 3kT/2 by an amount that, when hot, goes as the force constant over the mass, so among one element's sites the stiffest draws the heavy isotopes most. Modes too soft to count elsewhere are given their classical energy here. For a nominal isotope one unit heavier than the element's mean mass m, whether or not it has one, ln β = (K/kT − 3/2)/(m + 1), to first order in the mass. For the first site below at 300 K that is (52.674/25.852 − 1.5)/(16.00 + 1) = 31.62×10⁻³. Between two phases at equilibrium the difference of their 1000 ln β is the vibrational part of the fractionation, per thousand. In the heaviest elements the nucleus's size matters more.

| Element | Atoms | Nearest neighbour (Å) | K at 20 K (meV) | K at 300 K | K at 600 K | Force constant (N/m) | 1000 ln β at 300 K | At 600 K |
| --- | --- | --- | --- | --- | --- | --- | --- | --- |
| O | 1 | 1.987 | 40.560 | 52.674 | 84.941 | 192 | 31.62 | 8.40 |
| O | 1 | 2.009 | 40.628 | 52.724 | 84.972 | 192 | 31.73 | 8.44 |
| O | 1 | 1.996 | 40.182 | 52.422 | 84.800 | 188 | 31.05 | 8.24 |
| O | 1 | 1.999 | 41.140 | 53.151 | 85.226 | 199 | 32.71 | 8.73 |
| F | 1 | 1.992 | 27.671 | 46.086 | 81.365 | 116 | 14.14 | 3.68 |
| F | 1 | 2.007 | 28.126 | 46.286 | 81.474 | 120 | 14.52 | 3.79 |
| F | 1 | 2.012 | 27.871 | 45.740 | 81.162 | 110 | 13.47 | 3.49 |
| F | 1 | 2.002 | 27.637 | 46.156 | 81.410 | 118 | 14.27 | 3.73 |
| F | 1 | 2.000 | 27.074 | 45.901 | 81.271 | 114 | 13.78 | 3.59 |
| F | 1 | 2.005 | 28.513 | 46.413 | 81.537 | 122 | 14.77 | 3.85 |
| F | 1 | 2.017 | 26.213 | 45.502 | 81.059 | 107 | 13.00 | 3.39 |
| F | 1 | 2.009 | 27.751 | 46.009 | 81.319 | 115 | 13.99 | 3.64 |
| F | 1 | 1.995 | 27.002 | 45.884 | 81.263 | 113 | 13.74 | 3.59 |
| F | 1 | 2.004 | 28.416 | 46.380 | 81.520 | 121 | 14.70 | 3.83 |
| F | 1 | 2.005 | 28.261 | 46.386 | 81.530 | 122 | 14.72 | 3.84 |
| F | 1 | 1.990 | 28.171 | 45.958 | 81.283 | 114 | 13.89 | 3.60 |
| F | 1 | 2.002 | 27.748 | 46.087 | 81.364 | 116 | 14.14 | 3.68 |
| F | 1 | 2.006 | 27.654 | 46.047 | 81.344 | 116 | 14.06 | 3.66 |
| F | 1 | 2.001 | 26.606 | 45.546 | 81.074 | 107 | 13.09 | 3.40 |
| F | 1 | 2.004 | 28.411 | 46.385 | 81.523 | 121 | 14.71 | 3.84 |
| F | 1 | 1.986 | 28.496 | 46.156 | 81.392 | 117 | 14.27 | 3.71 |
| F | 1 | 2.031 | 27.230 | 45.864 | 81.247 | 113 | 13.71 | 3.57 |
| F | 1 | 2.002 | 27.655 | 46.049 | 81.344 | 116 | 14.06 | 3.66 |
| F | 1 | 2.004 | 28.200 | 46.349 | 81.509 | 121 | 14.64 | 3.82 |
| F | 1 | 1.997 | 27.084 | 45.902 | 81.274 | 114 | 13.78 | 3.60 |
| F | 1 | 1.984 | 27.836 | 46.253 | 81.460 | 119 | 14.46 | 3.78 |
| F | 1 | 2.004 | 27.444 | 45.935 | 81.282 | 114 | 13.84 | 3.60 |
| F | 1 | 2.003 | 28.391 | 46.422 | 81.548 | 122 | 14.79 | 3.86 |
| F | 1 | 2.005 | 28.501 | 46.427 | 81.545 | 122 | 14.80 | 3.86 |
| F | 1 | 2.010 | 27.926 | 45.761 | 81.173 | 110 | 13.51 | 3.50 |
| F | 1 | 2.007 | 27.902 | 46.168 | 81.410 | 118 | 14.29 | 3.73 |
| F | 1 | 2.007 | 27.800 | 46.085 | 81.363 | 116 | 14.13 | 3.68 |
| Fe | 1 | 2.041 | 19.411 | 42.509 | 79.470 | 171 | 2.54 | 0.65 |
| Fe | 1 | 2.021 | 20.775 | 43.133 | 79.800 | 201 | 2.96 | 0.76 |
| Fe | 1 | 2.007 | 20.898 | 43.179 | 79.824 | 203 | 2.99 | 0.77 |
| Fe | 1 | 2.007 | 20.847 | 43.170 | 79.819 | 202 | 2.99 | 0.77 |
| Fe | 1 | 2.025 | 18.707 | 42.293 | 79.360 | 161 | 2.39 | 0.61 |
| Fe | 1 | 1.995 | 20.902 | 43.213 | 79.842 | 205 | 3.02 | 0.78 |
| Fe | 1 | 1.986 | 20.919 | 43.314 | 79.908 | 211 | 3.09 | 0.80 |
| Fe | 1 | 2.015 | 20.856 | 43.170 | 79.819 | 202 | 2.99 | 0.77 |
| Fe | 1 | 1.997 | 19.661 | 42.692 | 79.572 | 180 | 2.66 | 0.69 |
| Fe | 1 | 2.000 | 20.878 | 43.184 | 79.827 | 203 | 3.00 | 0.77 |
| Ni | 1 | 1.996 | 22.181 | 43.634 | 80.064 | 236 | 3.15 | 0.81 |
| Ni | 1 | 1.990 | 21.801 | 43.468 | 79.976 | 228 | 3.04 | 0.78 |
| Ni | 1 | 2.002 | 21.913 | 43.565 | 80.025 | 232 | 3.10 | 0.80 |
| Ni | 1 | 2.003 | 20.233 | 42.779 | 79.609 | 193 | 2.59 | 0.67 |
| Ni | 1 | 2.003 | 21.853 | 43.532 | 80.008 | 231 | 3.08 | 0.79 |
| Ni | 1 | 1.992 | 21.951 | 43.599 | 80.043 | 234 | 3.12 | 0.81 |
| Ni | 1 | 2.009 | 21.259 | 43.223 | 79.845 | 215 | 2.88 | 0.74 |
| Ni | 1 | 1.984 | 21.864 | 43.564 | 80.025 | 232 | 3.10 | 0.80 |

## Ordering F1-718

The phonons are the learned potential's, from a supercell of 3600 atoms and a mesh of 10×10×4 wave vectors. Distances are those of its static structure, with no thermal expansion.

### Near contacts

Each row is a set of contacts that symmetry makes equal, in the first shell of its two elements. Two elements are listed if their shortest distance is within 1.25 times the larger of their nearest-neighbour distances. A shell ends at the widest gap in their distances that begins within 1.35 times the shortest. σ² is in Å². The last column is the share of the two atoms' separate motion at 300 K that their moving together removes.

| Pair | Length (Å) | In the primitive cell | σ² at 20 K | σ² at 100 K | σ² at 200 K | σ² at 300 K | σ² at 450 K | σ² at 600 K | Correlation |
| --- | --- | --- | --- | --- | --- | --- | --- | --- | --- |
| Fe–O | 1.998 | 1 | 0.0031 | 0.0032 | 0.0036 | 0.0043 | 0.0057 | 0.0072 | 66% |
| Fe–O | 1.999 | 1 | 0.0031 | 0.0032 | 0.0036 | 0.0043 | 0.0056 | 0.0071 | 66% |
| Fe–O | 2.063 | 1 | 0.0032 | 0.0034 | 0.0040 | 0.0049 | 0.0065 | 0.0083 | 58% |
| Fe–O | 2.072 | 1 | 0.0032 | 0.0033 | 0.0039 | 0.0048 | 0.0064 | 0.0082 | 59% |
| Fe–O | 2.085 | 1 | 0.0034 | 0.0035 | 0.0042 | 0.0053 | 0.0071 | 0.0091 | 55% |
| Fe–O | 2.093 | 1 | 0.0033 | 0.0035 | 0.0042 | 0.0052 | 0.0069 | 0.0088 | 56% |
| Fe–O | 2.155 | 1 | 0.0040 | 0.0044 | 0.0058 | 0.0076 | 0.0106 | 0.0137 | 39% |
| Fe–O | 2.161 | 1 | 0.0040 | 0.0045 | 0.0059 | 0.0077 | 0.0108 | 0.0140 | 38% |
| Ni–O | 2.001 | 1 | 0.0031 | 0.0031 | 0.0035 | 0.0041 | 0.0054 | 0.0068 | 64% |
| Ni–O | 2.015 | 1 | 0.0032 | 0.0033 | 0.0037 | 0.0044 | 0.0059 | 0.0074 | 62% |
| Ni–O | 2.018 | 1 | 0.0031 | 0.0032 | 0.0036 | 0.0043 | 0.0057 | 0.0072 | 62% |
| Ni–O | 2.031 | 1 | 0.0033 | 0.0033 | 0.0038 | 0.0046 | 0.0061 | 0.0078 | 60% |
| Ni–O | 2.035 | 1 | 0.0033 | 0.0033 | 0.0038 | 0.0047 | 0.0062 | 0.0078 | 60% |
| Ni–O | 2.043 | 1 | 0.0032 | 0.0033 | 0.0039 | 0.0048 | 0.0064 | 0.0081 | 56% |
| Ni–O | 2.048 | 1 | 0.0034 | 0.0035 | 0.0040 | 0.0050 | 0.0066 | 0.0084 | 58% |
| Ni–O | 2.049 | 1 | 0.0032 | 0.0034 | 0.0040 | 0.0049 | 0.0066 | 0.0084 | 55% |
| Ni–O | 2.049 | 1 | 0.0033 | 0.0034 | 0.0040 | 0.0049 | 0.0066 | 0.0084 | 55% |
| Ni–O | 2.061 | 1 | 0.0033 | 0.0035 | 0.0042 | 0.0052 | 0.0070 | 0.0089 | 53% |
| Ni–O | 2.119 | 1 | 0.0039 | 0.0043 | 0.0055 | 0.0072 | 0.0099 | 0.0129 | 40% |
| Ni–O | 2.130 | 1 | 0.0040 | 0.0044 | 0.0057 | 0.0075 | 0.0104 | 0.0135 | 38% |
| Fe–F | 1.979 | 1 | 0.0028 | 0.0029 | 0.0033 | 0.0040 | 0.0053 | 0.0067 | 62% |
| Fe–F | 1.986 | 1 | 0.0029 | 0.0029 | 0.0033 | 0.0040 | 0.0053 | 0.0068 | 62% |
| Fe–F | 1.994 | 1 | 0.0029 | 0.0030 | 0.0035 | 0.0042 | 0.0056 | 0.0071 | 67% |
| Fe–F | 1.994 | 1 | 0.0029 | 0.0030 | 0.0035 | 0.0042 | 0.0056 | 0.0072 | 67% |
| Fe–F | 1.999 | 1 | 0.0030 | 0.0031 | 0.0035 | 0.0043 | 0.0058 | 0.0074 | 66% |
| Fe–F | 2.004 | 1 | 0.0030 | 0.0031 | 0.0036 | 0.0044 | 0.0059 | 0.0075 | 65% |
| Fe–F | 2.006 | 1 | 0.0032 | 0.0033 | 0.0039 | 0.0048 | 0.0065 | 0.0084 | 63% |
| Fe–F | 2.006 | 1 | 0.0030 | 0.0031 | 0.0036 | 0.0044 | 0.0059 | 0.0075 | 65% |
| Fe–F | 2.009 | 1 | 0.0030 | 0.0031 | 0.0036 | 0.0045 | 0.0060 | 0.0076 | 65% |
| Fe–F | 2.019 | 1 | 0.0031 | 0.0032 | 0.0038 | 0.0048 | 0.0064 | 0.0082 | 63% |
| Fe–F | 2.022 | 1 | 0.0032 | 0.0033 | 0.0039 | 0.0048 | 0.0065 | 0.0083 | 63% |
| Fe–F | 2.024 | 1 | 0.0032 | 0.0033 | 0.0039 | 0.0048 | 0.0065 | 0.0083 | 62% |
| Fe–F | 2.026 | 1 | 0.0032 | 0.0033 | 0.0039 | 0.0049 | 0.0066 | 0.0085 | 62% |
| Fe–F | 2.026 | 1 | 0.0031 | 0.0033 | 0.0039 | 0.0048 | 0.0065 | 0.0084 | 61% |
| Fe–F | 2.026 | 1 | 0.0032 | 0.0033 | 0.0039 | 0.0049 | 0.0066 | 0.0084 | 62% |
| Fe–F | 2.029 | 1 | 0.0032 | 0.0033 | 0.0040 | 0.0049 | 0.0067 | 0.0086 | 62% |
| Fe–F | 2.031 | 1 | 0.0032 | 0.0033 | 0.0040 | 0.0050 | 0.0067 | 0.0086 | 61% |
| Fe–F | 2.067 | 1 | 0.0033 | 0.0034 | 0.0040 | 0.0051 | 0.0069 | 0.0088 | 63% |
| Fe–F | 2.071 | 1 | 0.0033 | 0.0035 | 0.0041 | 0.0052 | 0.0070 | 0.0090 | 62% |
| Fe–F | 2.072 | 1 | 0.0034 | 0.0035 | 0.0042 | 0.0053 | 0.0072 | 0.0092 | 62% |
| Fe–F | 2.073 | 1 | 0.0034 | 0.0035 | 0.0042 | 0.0053 | 0.0071 | 0.0092 | 62% |
| Fe–F | 2.073 | 1 | 0.0034 | 0.0036 | 0.0043 | 0.0054 | 0.0074 | 0.0095 | 62% |
| Fe–F | 2.074 | 1 | 0.0034 | 0.0035 | 0.0042 | 0.0053 | 0.0072 | 0.0092 | 61% |
| Fe–F | 2.076 | 1 | 0.0034 | 0.0035 | 0.0042 | 0.0053 | 0.0073 | 0.0094 | 62% |
| Fe–F | 2.077 | 1 | 0.0034 | 0.0035 | 0.0042 | 0.0053 | 0.0072 | 0.0092 | 62% |
| Fe–F | 2.078 | 1 | 0.0034 | 0.0036 | 0.0043 | 0.0054 | 0.0074 | 0.0095 | 62% |
| Fe–F | 2.078 | 1 | 0.0034 | 0.0035 | 0.0042 | 0.0052 | 0.0071 | 0.0091 | 61% |
| Fe–F | 2.080 | 1 | 0.0034 | 0.0035 | 0.0042 | 0.0053 | 0.0072 | 0.0093 | 62% |
| Fe–F | 2.080 | 1 | 0.0034 | 0.0036 | 0.0043 | 0.0055 | 0.0074 | 0.0096 | 61% |
| Fe–F | 2.082 | 1 | 0.0034 | 0.0035 | 0.0043 | 0.0054 | 0.0073 | 0.0094 | 62% |
| Fe–F | 2.082 | 1 | 0.0034 | 0.0035 | 0.0043 | 0.0054 | 0.0073 | 0.0094 | 61% |
| Fe–F | 2.082 | 1 | 0.0034 | 0.0035 | 0.0042 | 0.0053 | 0.0073 | 0.0094 | 61% |
| Fe–F | 2.082 | 1 | 0.0034 | 0.0035 | 0.0043 | 0.0054 | 0.0073 | 0.0094 | 60% |
| Fe–F | 2.083 | 1 | 0.0034 | 0.0035 | 0.0043 | 0.0054 | 0.0073 | 0.0094 | 61% |
| Fe–F | 2.084 | 1 | 0.0034 | 0.0036 | 0.0043 | 0.0054 | 0.0074 | 0.0095 | 60% |
| Fe–F | 2.085 | 1 | 0.0034 | 0.0036 | 0.0043 | 0.0054 | 0.0074 | 0.0095 | 61% |
| Fe–F | 2.090 | 1 | 0.0035 | 0.0036 | 0.0044 | 0.0056 | 0.0076 | 0.0098 | 60% |
| Fe–F | 2.091 | 1 | 0.0035 | 0.0036 | 0.0044 | 0.0056 | 0.0076 | 0.0098 | 60% |
| Fe–F | 2.091 | 1 | 0.0035 | 0.0036 | 0.0044 | 0.0055 | 0.0075 | 0.0097 | 60% |
| Fe–F | 2.091 | 1 | 0.0036 | 0.0037 | 0.0046 | 0.0058 | 0.0080 | 0.0103 | 60% |
| Fe–F | 2.092 | 1 | 0.0035 | 0.0036 | 0.0044 | 0.0055 | 0.0075 | 0.0097 | 60% |
| Fe–F | 2.093 | 1 | 0.0035 | 0.0037 | 0.0044 | 0.0056 | 0.0077 | 0.0099 | 59% |
| Fe–F | 2.095 | 1 | 0.0036 | 0.0037 | 0.0045 | 0.0058 | 0.0079 | 0.0102 | 59% |
| Fe–F | 2.096 | 1 | 0.0035 | 0.0037 | 0.0045 | 0.0057 | 0.0078 | 0.0101 | 59% |
| Fe–F | 2.096 | 1 | 0.0036 | 0.0037 | 0.0045 | 0.0057 | 0.0078 | 0.0101 | 59% |
| Fe–F | 2.098 | 1 | 0.0036 | 0.0037 | 0.0045 | 0.0058 | 0.0079 | 0.0102 | 59% |
| Fe–F | 2.098 | 1 | 0.0036 | 0.0037 | 0.0045 | 0.0058 | 0.0079 | 0.0102 | 59% |
| Fe–F | 2.126 | 1 | 0.0038 | 0.0042 | 0.0055 | 0.0072 | 0.0100 | 0.0130 | 44% |
| Fe–F | 2.227 | 1 | 0.0049 | 0.0053 | 0.0073 | 0.0098 | 0.0140 | 0.0183 | 41% |
| Fe–F | 2.240 | 1 | 0.0051 | 0.0056 | 0.0078 | 0.0106 | 0.0151 | 0.0198 | 39% |
| Fe–F | 2.241 | 1 | 0.0050 | 0.0055 | 0.0076 | 0.0104 | 0.0148 | 0.0194 | 37% |
| Fe–F | 2.247 | 1 | 0.0050 | 0.0056 | 0.0078 | 0.0106 | 0.0151 | 0.0198 | 37% |
| Ni–F | 1.979 | 1 | 0.0029 | 0.0030 | 0.0034 | 0.0042 | 0.0055 | 0.0070 | 66% |
| Ni–F | 1.980 | 1 | 0.0029 | 0.0030 | 0.0034 | 0.0042 | 0.0055 | 0.0070 | 65% |
| Ni–F | 2.003 | 1 | 0.0031 | 0.0032 | 0.0038 | 0.0047 | 0.0063 | 0.0080 | 63% |
| Ni–F | 2.003 | 1 | 0.0031 | 0.0032 | 0.0038 | 0.0047 | 0.0063 | 0.0080 | 63% |
| Ni–F | 2.004 | 1 | 0.0032 | 0.0032 | 0.0038 | 0.0047 | 0.0063 | 0.0081 | 63% |
| Ni–F | 2.004 | 1 | 0.0031 | 0.0032 | 0.0038 | 0.0046 | 0.0062 | 0.0080 | 63% |
| Ni–F | 2.005 | 1 | 0.0031 | 0.0032 | 0.0038 | 0.0047 | 0.0063 | 0.0080 | 63% |
| Ni–F | 2.005 | 1 | 0.0031 | 0.0032 | 0.0038 | 0.0047 | 0.0063 | 0.0080 | 63% |
| Ni–F | 2.005 | 1 | 0.0031 | 0.0032 | 0.0038 | 0.0047 | 0.0064 | 0.0081 | 63% |
| Ni–F | 2.006 | 1 | 0.0032 | 0.0033 | 0.0039 | 0.0048 | 0.0065 | 0.0083 | 62% |
| Ni–F | 2.006 | 1 | 0.0031 | 0.0032 | 0.0038 | 0.0047 | 0.0063 | 0.0080 | 63% |
| Ni–F | 2.007 | 1 | 0.0032 | 0.0033 | 0.0038 | 0.0048 | 0.0064 | 0.0082 | 63% |
| Ni–F | 2.008 | 1 | 0.0032 | 0.0033 | 0.0039 | 0.0048 | 0.0065 | 0.0083 | 63% |
| Ni–F | 2.008 | 1 | 0.0032 | 0.0032 | 0.0038 | 0.0047 | 0.0063 | 0.0081 | 62% |
| Ni–F | 2.009 | 1 | 0.0032 | 0.0033 | 0.0039 | 0.0048 | 0.0065 | 0.0083 | 62% |
| Ni–F | 2.009 | 1 | 0.0032 | 0.0033 | 0.0039 | 0.0048 | 0.0065 | 0.0083 | 62% |
| Ni–F | 2.010 | 1 | 0.0032 | 0.0033 | 0.0039 | 0.0048 | 0.0065 | 0.0084 | 62% |
| Ni–F | 2.010 | 1 | 0.0031 | 0.0032 | 0.0038 | 0.0048 | 0.0065 | 0.0083 | 62% |
| Ni–F | 2.013 | 1 | 0.0031 | 0.0032 | 0.0037 | 0.0046 | 0.0061 | 0.0078 | 55% |
| Ni–F | 2.014 | 1 | 0.0032 | 0.0033 | 0.0039 | 0.0049 | 0.0066 | 0.0085 | 61% |
| Ni–F | 2.017 | 1 | 0.0032 | 0.0033 | 0.0039 | 0.0048 | 0.0065 | 0.0083 | 55% |
| Ni–F | 2.018 | 1 | 0.0033 | 0.0034 | 0.0040 | 0.0050 | 0.0068 | 0.0087 | 59% |
| Ni–F | 2.018 | 1 | 0.0032 | 0.0033 | 0.0039 | 0.0049 | 0.0067 | 0.0086 | 60% |
| Ni–F | 2.019 | 1 | 0.0032 | 0.0033 | 0.0039 | 0.0049 | 0.0067 | 0.0086 | 60% |
| Ni–F | 2.026 | 1 | 0.0033 | 0.0035 | 0.0041 | 0.0052 | 0.0071 | 0.0091 | 58% |
| Ni–F | 2.026 | 1 | 0.0034 | 0.0035 | 0.0042 | 0.0053 | 0.0073 | 0.0094 | 60% |
| Ni–F | 2.031 | 1 | 0.0035 | 0.0036 | 0.0043 | 0.0055 | 0.0075 | 0.0096 | 58% |
| Ni–F | 2.038 | 1 | 0.0035 | 0.0036 | 0.0044 | 0.0055 | 0.0076 | 0.0097 | 56% |
| Ni–F | 2.041 | 1 | 0.0035 | 0.0036 | 0.0044 | 0.0056 | 0.0077 | 0.0098 | 56% |
| Ni–F | 2.074 | 1 | 0.0035 | 0.0037 | 0.0047 | 0.0061 | 0.0084 | 0.0108 | 48% |
| Ni–F | 2.081 | 1 | 0.0039 | 0.0041 | 0.0051 | 0.0066 | 0.0092 | 0.0119 | 52% |
| Ni–F | 2.087 | 1 | 0.0041 | 0.0043 | 0.0054 | 0.0071 | 0.0098 | 0.0128 | 51% |
| Ni–F | 2.088 | 1 | 0.0041 | 0.0043 | 0.0054 | 0.0071 | 0.0098 | 0.0128 | 50% |
| Ni–F | 2.093 | 1 | 0.0041 | 0.0043 | 0.0055 | 0.0072 | 0.0101 | 0.0130 | 51% |
| Ni–F | 2.105 | 1 | 0.0037 | 0.0040 | 0.0052 | 0.0069 | 0.0096 | 0.0124 | 44% |
| Ni–F | 2.131 | 1 | 0.0039 | 0.0043 | 0.0058 | 0.0077 | 0.0108 | 0.0140 | 39% |

Where a shell is narrow, a measurement sees its thermal σ² and the static variance of its lengths added together. By kind, and split at any gap of over 0.2 Å, these are:

| Pair | Contacts in the primitive cell | Mean length (Å) | Static variance (Å²) | Thermal σ² at 20 K (Å²) | At 300 K | Range of lengths (Å) | Range of σ² at 300 K |
| --- | --- | --- | --- | --- | --- | --- | --- |
| Fe–O | 8 | 2.078 | 0.0032 | 0.0034 | 0.0055 | 1.998 to 2.161 | 0.0043 to 0.0077 |
| Ni–O | 12 | 2.050 | 0.0014 | 0.0034 | 0.0051 | 2.001 to 2.130 | 0.0041 to 0.0075 |
| Fe–F | 52 | 2.073 | 0.0036 | 0.0034 | 0.0056 | 1.979 to 2.247 | 0.0040 to 0.0106 |
| Ni–F | 36 | 2.027 | 0.0013 | 0.0033 | 0.0052 | 1.979 to 2.131 | 0.0042 to 0.0077 |

### Pair distribution

Every pair within 13.5 Å adds a Gaussian of variance σ² at its distance. With ρᵢⱼ(r) the pairs of two elements per Å and per atom, each counted from both of its atoms, ρ the atoms per Å³ and w an element's weight, G(r) = Σ wᵢ·wⱼ·ρᵢⱼ(r)/(⟨w⟩²·r) − 4πr·ρ. Here ρ = 1/11.352. For X-rays w is taken as the atomic number, and for neutrons it is the natural element's scattering length in pymatgen's table. At 300 K, in 1/Å²:

| r (Å) | X-rays | neutrons |
| --- | --- | --- |
| 1.20 | −1.33 | −1.33 |
| 1.30 | −1.44 | −1.44 |
| 1.40 | −1.55 | −1.55 |
| 1.50 | −1.66 | −1.66 |
| 1.60 | −1.77 | −1.77 |
| 1.70 | −1.88 | −1.88 |
| 1.80 | −1.92 | −1.92 |
| 1.90 | 0.04 | 0.21 |
| 2.00 | 6.78 | 7.52 |
| 2.10 | 5.17 | 5.79 |
| 2.20 | −0.44 | −0.27 |
| 2.30 | −2.17 | −2.14 |
| 2.40 | −2.57 | −2.56 |
| 2.50 | −2.64 | −2.60 |
| 2.60 | −2.13 | −1.88 |
| 2.70 | −0.74 | −0.23 |
| 2.80 | 0.11 | 0.87 |
| 2.90 | −0.85 | 0.45 |
| 3.00 | 0.17 | 0.79 |
| 3.10 | 3.40 | 2.20 |
| 3.20 | 0.92 | 0.15 |
| 3.30 | −2.33 | −2.24 |
| 3.40 | −2.78 | −2.64 |
| 3.50 | −1.26 | −1.32 |
| 3.60 | 4.07 | 2.76 |
| 3.70 | 7.86 | 5.47 |
| 3.80 | 2.62 | 1.72 |
| 3.90 | −1.31 | −1.13 |
| 4.00 | −1.40 | −1.16 |
| 4.10 | −1.24 | −1.23 |
| 4.20 | −2.15 | −2.07 |
| 4.30 | −2.40 | −2.15 |
| 4.40 | −1.34 | −1.10 |
| 4.50 | −0.37 | −0.20 |
| 4.60 | 0.07 | 0.38 |
| 4.70 | 1.28 | 1.78 |
| 4.80 | 2.59 | 3.06 |
| 4.90 | 2.32 | 2.68 |
| 5.00 | 0.48 | 1.03 |
| 5.10 | −0.69 | −0.03 |
| 5.20 | −1.15 | −0.60 |
| 5.30 | −2.07 | −1.64 |
| 5.40 | −1.80 | −1.85 |
| 5.50 | −1.02 | −1.18 |
| 5.60 | 0.07 | −0.05 |
| 5.70 | 2.36 | 1.27 |
| 5.80 | 3.41 | 1.65 |
| 5.90 | 1.26 | 0.34 |
| 6.00 | −0.81 | −0.80 |
| 6.10 | −0.64 | −0.45 |
| 6.20 | 0.21 | 0.18 |
| 6.30 | −0.96 | −0.89 |
| 6.40 | −2.09 | −1.94 |
| 6.50 | −1.27 | −1.27 |
| 6.60 | −0.27 | −0.29 |
| 6.70 | 0.18 | 0.30 |
| 6.80 | −0.19 | 0.10 |
| 6.90 | −1.63 | −1.03 |
| 7.00 | −2.24 | −1.32 |
| 7.10 | −1.30 | −0.25 |
| 7.20 | 0.61 | 1.38 |
| 7.30 | 3.40 | 3.21 |
| 7.40 | 4.43 | 3.54 |
| 7.50 | 2.00 | 1.59 |
| 7.60 | −0.26 | −0.17 |
| 7.70 | −0.79 | −0.63 |
| 7.80 | 0.54 | 0.27 |
| 7.90 | 2.09 | 1.05 |
| 8.00 | 0.46 | −0.30 |

### Kinetic energies and isotopes

An atom's kinetic energy K is half of its share of every mode's energy, and its mean force constant is its mass times its mean square angular frequency. K exceeds the classical 3kT/2 by an amount that, when hot, goes as the force constant over the mass, so among one element's sites the stiffest draws the heavy isotopes most. Modes too soft to count elsewhere are given their classical energy here. For a nominal isotope one unit heavier than the element's mean mass m, whether or not it has one, ln β = (K/kT − 3/2)/(m + 1), to first order in the mass. For the first site below at 300 K that is (52.928/25.852 − 1.5)/(16.00 + 1) = 32.20×10⁻³. Between two phases at equilibrium the difference of their 1000 ln β is the vibrational part of the fractionation, per thousand. In the heaviest elements the nucleus's size matters more.

| Element | Atoms | Nearest neighbour (Å) | K at 20 K (meV) | K at 300 K | K at 600 K | Force constant (N/m) | 1000 ln β at 300 K | At 600 K |
| --- | --- | --- | --- | --- | --- | --- | --- | --- |
| O | 1 | 2.001 | 40.992 | 52.928 | 85.084 | 195 | 32.20 | 8.57 |
| O | 1 | 2.015 | 40.750 | 52.778 | 85.000 | 193 | 31.86 | 8.47 |
| O | 1 | 1.999 | 40.208 | 52.438 | 84.809 | 188 | 31.08 | 8.25 |
| O | 1 | 1.998 | 40.458 | 52.602 | 84.901 | 190 | 31.46 | 8.36 |
| F | 1 | 2.006 | 26.993 | 45.754 | 81.188 | 111 | 13.49 | 3.51 |
| F | 1 | 1.994 | 26.980 | 45.858 | 81.249 | 113 | 13.69 | 3.57 |
| F | 1 | 1.986 | 27.940 | 45.944 | 81.283 | 114 | 13.86 | 3.60 |
| F | 1 | 2.031 | 27.436 | 45.891 | 81.260 | 113 | 13.76 | 3.58 |
| F | 1 | 2.005 | 28.426 | 46.367 | 81.512 | 121 | 14.68 | 3.83 |
| F | 1 | 2.008 | 27.820 | 46.096 | 81.369 | 117 | 14.15 | 3.69 |
| F | 1 | 2.004 | 27.211 | 45.929 | 81.287 | 114 | 13.83 | 3.61 |
| F | 1 | 1.980 | 27.343 | 45.994 | 81.320 | 115 | 13.96 | 3.64 |
| F | 1 | 2.010 | 27.682 | 46.011 | 81.323 | 115 | 13.99 | 3.64 |
| F | 1 | 1.999 | 27.101 | 45.909 | 81.276 | 114 | 13.79 | 3.60 |
| F | 1 | 2.007 | 27.865 | 46.125 | 81.385 | 117 | 14.21 | 3.70 |
| F | 1 | 1.979 | 27.988 | 46.042 | 81.342 | 116 | 14.05 | 3.66 |
| F | 1 | 2.003 | 27.572 | 46.021 | 81.329 | 115 | 14.01 | 3.65 |
| F | 1 | 2.006 | 28.156 | 46.322 | 81.494 | 120 | 14.59 | 3.81 |
| F | 1 | 2.008 | 27.963 | 46.151 | 81.397 | 117 | 14.26 | 3.71 |
| F | 1 | 2.003 | 27.376 | 45.904 | 81.266 | 113 | 13.78 | 3.59 |
| F | 1 | 2.017 | 27.308 | 45.534 | 81.056 | 107 | 13.07 | 3.38 |
| F | 1 | 2.026 | 27.719 | 46.029 | 81.334 | 115 | 14.03 | 3.65 |
| F | 1 | 2.005 | 28.218 | 46.357 | 81.513 | 121 | 14.66 | 3.83 |
| F | 1 | 2.009 | 27.541 | 45.981 | 81.308 | 115 | 13.93 | 3.63 |
| F | 1 | 2.014 | 27.837 | 46.130 | 81.388 | 117 | 14.22 | 3.71 |
| F | 1 | 1.979 | 27.779 | 46.209 | 81.437 | 119 | 14.37 | 3.75 |
| F | 1 | 2.009 | 27.575 | 46.001 | 81.319 | 115 | 13.97 | 3.64 |
| F | 1 | 2.005 | 27.579 | 46.008 | 81.322 | 115 | 13.98 | 3.64 |
| F | 1 | 2.004 | 27.745 | 46.089 | 81.366 | 116 | 14.14 | 3.68 |
| F | 1 | 2.013 | 28.265 | 46.012 | 81.312 | 115 | 13.99 | 3.63 |
| F | 1 | 1.994 | 27.213 | 45.946 | 81.296 | 114 | 13.86 | 3.62 |
| F | 1 | 2.004 | 28.446 | 46.378 | 81.518 | 121 | 14.70 | 3.83 |
| Fe | 1 | 1.986 | 20.386 | 43.032 | 79.757 | 197 | 2.89 | 0.75 |
| Fe | 1 | 2.022 | 20.749 | 43.120 | 79.792 | 200 | 2.95 | 0.76 |
| Fe | 1 | 1.994 | 20.788 | 43.148 | 79.807 | 201 | 2.97 | 0.77 |
| Fe | 1 | 1.979 | 20.541 | 43.081 | 79.781 | 199 | 2.93 | 0.76 |
| Fe | 1 | 2.024 | 20.762 | 43.119 | 79.792 | 200 | 2.95 | 0.76 |
| Fe | 1 | 1.999 | 20.805 | 43.151 | 79.810 | 202 | 2.98 | 0.77 |
| Fe | 1 | 1.994 | 20.834 | 43.165 | 79.817 | 202 | 2.99 | 0.77 |
| Fe | 1 | 2.019 | 20.766 | 43.128 | 79.796 | 200 | 2.96 | 0.76 |
| Fe | 1 | 2.006 | 19.329 | 42.471 | 79.450 | 169 | 2.51 | 0.64 |
| Fe | 1 | 2.026 | 20.833 | 43.150 | 79.808 | 202 | 2.98 | 0.77 |
| Ni | 1 | 1.979 | 20.988 | 43.045 | 79.748 | 206 | 2.76 | 0.71 |
| Ni | 1 | 2.003 | 21.846 | 43.532 | 80.007 | 231 | 3.08 | 0.79 |
| Ni | 1 | 2.010 | 20.925 | 43.033 | 79.742 | 205 | 2.76 | 0.71 |
| Ni | 1 | 2.001 | 22.091 | 43.576 | 80.033 | 233 | 3.11 | 0.80 |
| Ni | 1 | 1.980 | 20.168 | 42.740 | 79.588 | 191 | 2.57 | 0.66 |
| Ni | 1 | 2.003 | 21.891 | 43.554 | 80.019 | 232 | 3.10 | 0.80 |
| Ni | 1 | 2.013 | 21.706 | 43.395 | 79.936 | 224 | 2.99 | 0.77 |
| Ni | 1 | 2.004 | 21.860 | 43.539 | 80.011 | 231 | 3.09 | 0.80 |

## Limits

The motion is harmonic, so the peaks are symmetric. These values have no error bar of their own. The potential has no spins, so magnetic order, its heat capacity and its coupling to the lattice are left out. For these phonons DFT's structure of ordering F1-718 was relaxed afresh in the learned potential, which changed it by 0.2% in volume and up to 0.31 Å in an atom's place. The phonons are those of the result, which can differ from the search's structure too. No separate long-range electric term is added to the phonons, so the splitting of longitudinal from transverse optical modes is missing at Γ and rough near it.
